# Phonon polaritons: Sr5Ti9Hg3PbO27, polymorph F3

The nominal charges in Sr5Ti9Hg3PbO27 are Sr +2, Ti +4, Hg +2, Pb +2 and O -2.

## Ordering F3-13 (P1)

It stands for 53% of the polymorph at 300 K. Its modes are its own, so what follows isn't averaged with other orderings.

The modes are from r²SCAN+rVV10, and the response to a field from r²SCAN, in our DFT code.

Light and a polar vibration of the same frequency mix into a phonon polariton. Its wave vector is k = 2πν√ε(ν), where ε(ν) is ε∞ plus each mode's S/(ν₀² − ν²). The strengths S follow from the Born charges and the modes, and are printed in the log of the infrared spectrum.

With ε∞ of 6.126, 6.489 and 6.101 along x, y and z, and without damping, these give the following. A dash marks a negative permittivity, at which no wave travels. Only the diagonal is used, which is approximate in a crystal of this low symmetry.

| cm⁻¹ | ε xx | ε yy | ε zz | k/2π along x, y, z's fields (cm⁻¹) |
| --- | --- | --- | --- | --- |
| 15.4 | 310.86 | 155.71 | 407.78 | 272 192 311 |
| 30.4 | 558.54 | 173.21 | 674.38 | 718 400 789 |
| 45.4 | -89.09 | 232.87 | 255.50 | – 693 726 |
| 60.4 | 293.70 | -2.77 | -138.24 | 1035 – – |
| 75.4 | 108.44 | 56.70 | -46.27 | 785 568 – |
| 90.4 | 132.20 | 236.27 | 343.65 | 1039 1390 1676 |
| 105.4 | 1079.72 | 284.90 | -349.06 | 3463 1779 – |
| 120.4 | -228.09 | -27.62 | -167.64 | – – – |
| 135.4 | -950.95 | -356.48 | -110.01 | – – – |
| 150.4 | -121.06 | 35.83 | 27.12 | – 900 783 |
| 165.4 | 36.96 | 23.75 | 0.71 | 1006 806 139 |
| 180.4 | -204.54 | -290.82 | -167.86 | – – – |
| 195.4 | -48.88 | -111.68 | -98.02 | – – – |
| 210.4 | -121.24 | -75.50 | -81.57 | – – – |
| 225.4 | 326.20 | 481.06 | 114.49 | 4071 4944 2412 |
| 240.4 | -44.90 | -47.77 | -39.55 | – – – |
| 255.4 | -398.40 | -847.76 | -886.48 | – – – |
| 270.4 | -22.96 | -11.19 | -22.43 | – – – |
| 285.4 | -61.74 | -85.53 | -45.45 | – – – |
| 300.4 | -31.35 | -80.84 | -16.45 | – – – |
| 315.4 | -21.81 | -32.11 | -26.04 | – – – |
| 330.4 | -11.64 | -5.49 | -11.49 | – – – |
| 345.4 | -2.17 | -12.54 | -14.60 | – – – |
| 360.4 | -7.90 | -20.25 | -8.91 | – – – |
| 375.4 | 80.22 | 43.59 | -5.00 | 3362 2479 – |
| 390.4 | -8.83 | -9.98 | -8.89 | – – – |
| 405.4 | -7.64 | -17.64 | -8.51 | – – – |
| 420.4 | -5.08 | -11.74 | -7.07 | – – – |
| 435.4 | -3.23 | -5.04 | -3.59 | – – – |
| 450.4 | -2.42 | -4.81 | -0.80 | – – – |
| 465.4 | -3.36 | -1.77 | 1.09 | – – 486 |
| 480.4 | 3.22 | 7.30 | 4.72 | 862 1298 1044 |
| 495.4 | 3.60 | -3.44 | 2.69 | 940 – 812 |
| 510.4 | 8.31 | 6.25 | 12.16 | 1472 1276 1780 |
| 525.4 | -0.33 | -20.43 | 0.16 | – – 207 |
| 540.4 | -19.06 | -91.34 | 12.00 | – – 1872 |
| 555.4 | 99.62 | -10.83 | 107.25 | 5544 – 5752 |
| 570.4 | -19.61 | -14.67 | -19.88 | – – – |
| 585.4 | -10.02 | -9.52 | -10.06 | – – – |
| 600.4 | -6.81 | -7.13 | -6.95 | – – – |
| 615.4 | -4.98 | -5.56 | -5.13 | – – – |
| 630.4 | -3.73 | -4.40 | -3.87 | – – – |
| 645.4 | -2.79 | -3.48 | -2.89 | – – – |
| 660.4 | -2.04 | -2.71 | -2.08 | – – – |
| 675.4 | -1.42 | -2.06 | -1.37 | – – – |
| 690.4 | -0.88 | -1.49 | -0.68 | – – – |
| 705.4 | -0.40 | -0.97 | 0.14 | – – 266 |
| 720.4 | 0.06 | -0.42 | 2.33 | 171 – 1099 |
| 735.4 | 0.44 | -0.27 | -2.78 | 488 – – |
| 750.4 | 1.12 | 0.29 | -0.53 | 793 402 – |
| 765.4 | 4.13 | 1.28 | 0.85 | 1555 868 704 |
| 780.4 | 0.70 | -0.81 | 0.33 | 654 – 452 |
| 795.4 | 1.15 | 0.55 | 0.66 | 853 590 645 |
| 810.4 | 1.71 | 1.01 | 0.86 | 1060 813 751 |
| 825.4 | 1.30 | 1.50 | 1.24 | 941 1010 919 |
| 840.4 | 1.65 | 1.44 | 1.48 | 1080 1009 1021 |
| 855.4 | 1.90 | 1.69 | 1.69 | 1178 1112 1113 |
| 870.4 | 2.09 | 1.90 | 1.89 | 1259 1199 1195 |
| 885.4 | 2.27 | 2.09 | 2.06 | 1333 1279 1271 |
| 900.4 | 2.42 | 2.26 | 2.22 | 1402 1354 1343 |
| 915.4 | 2.57 | 2.42 | 2.38 | 1467 1425 1411 |
| 930.4 | 2.70 | 2.57 | 2.52 | 1529 1493 1476 |
| 945.4 | 2.83 | 2.72 | 2.65 | 1590 1558 1539 |
| 960.4 | 2.95 | 2.85 | 2.77 | 1648 1621 1599 |
| 975.4 | 3.06 | 2.97 | 2.89 | 1705 1682 1658 |
| 990.4 | 3.16 | 3.09 | 3.00 | 1761 1742 1715 |
| 1005.4 | 3.26 | 3.21 | 3.10 | 1815 1800 1771 |
| 1020.4 | 3.35 | 3.31 | 3.20 | 1868 1857 1825 |
| 1035.4 | 3.44 | 3.41 | 3.29 | 1921 1913 1879 |

Where some of the whole tensor's principal values are negative and others positive the crystal is hyperbolic, and guides light on cones. These are the ranges over which the number of negative values stays the same, leaving out those narrower than 3 cm⁻¹:

| From (cm⁻¹) | To (cm⁻¹) | Signs |
| --- | --- | --- |
| 38 | 48 | one principal value negative |
| 51 | 56 | one principal value negative |
| 59 | 62 | one principal value negative |
| 66 | 69 | one principal value negative |
| 73 | 77 | one principal value negative |
| 87 | 90 | one principal value negative |
| 95 | 98 | one principal value negative |
| 113 | 120 | one principal value negative |
| 126 | 129 | two negative |
| 142 | 148 | two negative |
| 154 | 158 | two negative |
| 178 | 183 | all three negative |
| 188 | 192 | all three negative |
| 209 | 212 | all three negative |
| 213 | 219 | all three negative |
| 219 | 224 | two negative |
| 226 | 232 | all three negative |
| 233 | 237 | all three negative |
| 239 | 243 | all three negative |
| 245 | 250 | two negative |
| 251 | 255 | two negative |
| 258 | 262 | all three negative |
| 263 | 267 | all three negative |
| 270 | 273 | two negative |
| 276 | 281 | all three negative |
| 284 | 291 | all three negative |
| 292 | 297 | all three negative |
| 299 | 303 | all three negative |
| 307 | 314 | all three negative |
| 320 | 325 | all three negative |
| 325 | 330 | all three negative |
| 336 | 340 | all three negative |
| 340 | 345 | all three negative |
| 348 | 355 | all three negative |
| 355 | 361 | all three negative |
| 364 | 368 | all three negative |
| 372 | 382 | all three negative |
| 383 | 392 | all three negative |
| 392 | 396 | all three negative |
| 402 | 408 | all three negative |
| 409 | 417 | all three negative |
| 419 | 422 | all three negative |
| 428 | 436 | all three negative |
| 440 | 449 | all three negative |
| 452 | 455 | two negative |
| 472 | 475 | one principal value negative |
| 488 | 491 | one principal value negative |
| 497 | 500 | one principal value negative |
| 524 | 528 | one principal value negative |
| 546 | 550 | two negative |
| 551 | 556 | two negative |
| 556 | 560 | all three negative |
| 565 | 703 | all three negative |
| 703 | 719 | two negative |
| 719 | 728 | one principal value negative |
| 728 | 736 | two negative |
| 736 | 758 | one principal value negative |
| 760 | 764 | one principal value negative |
| 767 | 776 | one principal value negative |
| 777 | 784 | one principal value negative |

A flat face binds a surface polariton near where ε rises through −1, and a small sphere resonates where it rises through −2. Taking each axis as if it were isotropic, and leaving out crossings that lie within 1 cm⁻¹ of a mode with strength along that axis:

| Axis | ε = −1 (cm⁻¹) | ε = −2 (cm⁻¹) |
| --- | --- | --- |
| x | 48, 71, 89, 102, 115, 121, 137, 147, 152, 165, 173, 203, 223, 232, 243, 254, 454, 460, 471, 520, 525, 536, 541, 544, 548, 553, 560, 687, 760, 769, 818 | 48, 71, 89, 102, 115, 121, 137, 146, 152, 165, 173, 203, 223, 232, 243, 254, 447, 451, 459, 466, 520, 525, 536, 541, 543, 548, 553, 560, 661, 768 |
| y | 60, 74, 128, 131, 145, 150, 156, 165, 174, 193, 202, 212, 221, 248, 253, 271, 281, 298, 331, 335, 397, 401, 466, 472, 483, 496, 500, 504, 520, 526, 536, 705, 730, 780 | 60, 74, 128, 131, 145, 150, 156, 165, 174, 193, 202, 212, 221, 248, 253, 271, 281, 298, 331, 335, 396, 401, 437, 463, 470, 483, 496, 500, 503, 520, 526, 536, 549, 677, 779 |
| z | 43, 53, 61, 68, 76, 89, 147, 150, 165, 170, 252, 303, 368, 401, 462, 471, 489, 518, 521, 525, 538, 544, 552, 564, 684, 745 | 43, 53, 61, 68, 76, 89, 137, 147, 150, 165, 170, 251, 303, 368, 401, 445, 460, 470, 489, 518, 521, 538, 544, 552, 564, 662, 738 |

With a break of under 0.5 cm⁻¹ taken as none, the widest band in which ε is under −1 is 565.3–687.0 cm⁻¹ along x, 565.3–704.5 cm⁻¹ along y and 565.3–683.6 cm⁻¹ along z. Such a band can end within 1 cm⁻¹ of a mode, and so at a crossing that the table leaves out.

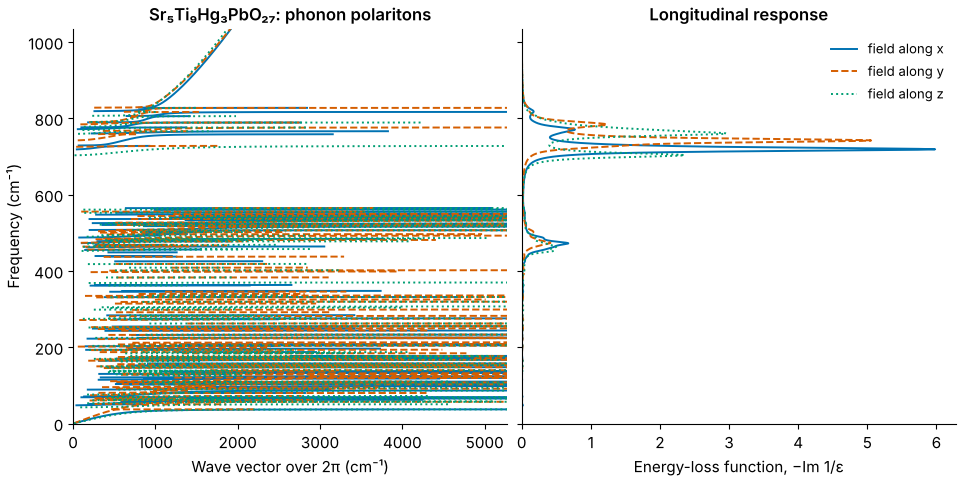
Left: the dispersion of light in ordering F3-13 (P1), without damping, for a field along each Cartesian axis. No wave travels where a curve is missing. Right: the energy-loss function with the assumed widths, which peaks at the longitudinal frequencies.

The widest ranges over which it is hyperbolic without a break, on a grid with steps of 0.17 cm⁻¹, are 703–764, 108–140 and 767–784 cm⁻¹.

## Ordering F3-1 (P1)

It stands for 42% of the polymorph at 300 K. Its modes are its own, so what follows isn't averaged with other orderings.

The modes are from r²SCAN+rVV10, and the response to a field from r²SCAN, in our DFT code.

Light and a polar vibration of the same frequency mix into a phonon polariton. Its wave vector is k = 2πν√ε(ν), where ε(ν) is ε∞ plus each mode's S/(ν₀² − ν²). The strengths S follow from the Born charges and the modes, and are printed in the log of the infrared spectrum.

With ε∞ of 6.126, 6.512 and 6.014 along x, y and z, and without damping, these give the following. A dash marks a negative permittivity, at which no wave travels. Only the diagonal is used, which is approximate in a crystal of this low symmetry.

| cm⁻¹ | ε xx | ε yy | ε zz | k/2π along x, y, z's fields (cm⁻¹) |
| --- | --- | --- | --- | --- |
| 15.4 | 165.61 | 117.42 | 193.54 | 198 167 214 |
| 30.4 | 181.64 | 122.76 | 216.92 | 410 337 448 |
| 45.4 | 229.34 | 135.69 | 293.39 | 688 529 778 |
| 60.4 | 106.69 | 142.70 | 191.40 | 624 722 836 |
| 75.4 | 72.95 | 176.44 | 137.10 | 644 1002 883 |
| 90.4 | 101.28 | 438.46 | -21.97 | 910 1893 – |
| 105.4 | 963.44 | 435.08 | 317.76 | 3272 2198 1879 |
| 120.4 | 29.53 | 319.05 | -21.91 | 654 2151 – |
| 135.4 | 68.92 | -416.93 | -414.19 | 1124 – – |
| 150.4 | -126.92 | -297.72 | -22.97 | – – – |
| 165.4 | -204.66 | -299.96 | -21.93 | – – – |
| 180.4 | -212.08 | -98.10 | -254.50 | – – – |
| 195.4 | -954.16 | -592.70 | -1374.47 | – – – |
| 210.4 | -1681.34 | -122.26 | -230.56 | – – – |
| 225.4 | -275.85 | -619.77 | -84.19 | – – – |
| 240.4 | -0.71 | -53.90 | 62.49 | – – 1900 |
| 255.4 | -54.66 | 35.89 | -63.78 | – 1530 – |
| 270.4 | -3.08 | 15.47 | -20.11 | – 1063 – |
| 285.4 | -2830.19 | -213.61 | -2172.48 | – – – |
| 300.4 | -27.00 | -24.99 | -20.58 | – – – |
| 315.4 | -23.98 | -51.48 | -38.37 | – – – |
| 330.4 | -16.55 | -18.84 | -19.91 | – – – |
| 345.4 | -28.54 | -71.96 | -20.23 | – – – |
| 360.4 | -65.93 | -82.05 | -11.10 | – – – |
| 375.4 | -11.77 | -16.06 | -14.45 | – – – |
| 390.4 | -9.81 | -8.09 | -8.51 | – – – |
| 405.4 | -7.43 | -14.37 | -7.18 | – – – |
| 420.4 | -6.83 | -28.90 | -6.84 | – – – |
| 435.4 | -1.06 | -6.78 | -2.68 | – – – |
| 450.4 | -2.55 | -5.11 | -0.93 | – – – |
| 465.4 | -3.85 | -2.34 | -0.49 | – – – |
| 480.4 | 0.39 | 7.31 | -1.38 | 301 1299 – |
| 495.4 | 3.52 | -1.35 | 4.66 | 930 – 1069 |
| 510.4 | 11.26 | 6.31 | 1.59 | 1713 1282 644 |
| 525.4 | 31.58 | 50.47 | 30.25 | 2953 3732 2890 |
| 540.4 | 3.01 | -42.05 | 1.61 | 938 – 686 |
| 555.4 | 166.84 | -16.86 | -0.32 | 7174 – – |
| 570.4 | -66.43 | -152.05 | -272.24 | – – – |
| 585.4 | -10.93 | -9.63 | -10.44 | – – – |
| 600.4 | -7.24 | -7.08 | -6.86 | – – – |
| 615.4 | -5.25 | -5.48 | -4.93 | – – – |
| 630.4 | -3.92 | -4.30 | -3.60 | – – – |
| 645.4 | -2.94 | -3.37 | -2.58 | – – – |
| 660.4 | -2.16 | -2.60 | -1.71 | – – – |
| 675.4 | -1.52 | -1.94 | -0.90 | – – – |
| 690.4 | -0.96 | -1.35 | -0.03 | – – – |
| 705.4 | -0.48 | -0.79 | 1.34 | – – 817 |
| 720.4 | -0.03 | 0.04 | 10.29 | – 137 2311 |
| 735.4 | 0.43 | -0.06 | -3.15 | 482 – – |
| 750.4 | 1.11 | 0.55 | -0.86 | 790 555 – |
| 765.4 | 0.99 | 1.63 | -0.38 | 761 977 – |
| 780.4 | 0.54 | -3.53 | 0.35 | 573 – 459 |
| 795.4 | 1.07 | -0.36 | -0.88 | 823 – – |
| 810.4 | 1.48 | 0.75 | 0.71 | 987 701 683 |
| 825.4 | 0.86 | 1.14 | 1.09 | 766 880 863 |
| 840.4 | 1.62 | 1.42 | 1.29 | 1069 1002 955 |
| 855.4 | 1.87 | 1.67 | 1.55 | 1171 1105 1067 |
| 870.4 | 2.07 | 1.88 | 1.77 | 1253 1194 1157 |
| 885.4 | 2.25 | 2.08 | 1.96 | 1328 1277 1238 |
| 900.4 | 2.41 | 2.26 | 2.13 | 1397 1353 1313 |
| 915.4 | 2.55 | 2.42 | 2.29 | 1463 1425 1384 |
| 930.4 | 2.69 | 2.58 | 2.43 | 1526 1494 1451 |
| 945.4 | 2.82 | 2.72 | 2.57 | 1587 1560 1515 |
| 960.4 | 2.93 | 2.86 | 2.69 | 1645 1624 1576 |
| 975.4 | 3.05 | 2.99 | 2.81 | 1702 1685 1636 |
| 990.4 | 3.15 | 3.11 | 2.92 | 1758 1745 1694 |
| 1005.4 | 3.25 | 3.22 | 3.03 | 1813 1804 1750 |
| 1020.4 | 3.34 | 3.33 | 3.13 | 1866 1861 1805 |
| 1035.4 | 3.43 | 3.43 | 3.22 | 1919 1917 1859 |

Where some of the whole tensor's principal values are negative and others positive the crystal is hyperbolic, and guides light on cones. These are the ranges over which the number of negative values stays the same, leaving out those narrower than 3 cm⁻¹:

| From (cm⁻¹) | To (cm⁻¹) | Signs |
| --- | --- | --- |
| 102 | 105 | one principal value negative |
| 106 | 109 | one principal value negative |
| 111 | 116 | two negative |
| 118 | 122 | one principal value negative |
| 131 | 137 | one principal value negative |
| 143 | 147 | two negative |
| 147 | 150 | all three negative |
| 151 | 154 | two negative |
| 158 | 162 | two negative |
| 165 | 170 | two negative |
| 177 | 181 | all three negative |
| 181 | 186 | two negative |
| 190 | 193 | all three negative |
| 194 | 197 | two negative |
| 197 | 201 | all three negative |
| 211 | 214 | all three negative |
| 218 | 221 | two negative |
| 225 | 232 | all three negative |
| 244 | 252 | all three negative |
| 253 | 257 | two negative |
| 258 | 262 | all three negative |
| 276 | 283 | all three negative |
| 285 | 295 | all three negative |
| 298 | 302 | all three negative |
| 304 | 308 | two negative |
| 308 | 311 | all three negative |
| 314 | 319 | all three negative |
| 320 | 328 | all three negative |
| 328 | 332 | all three negative |
| 340 | 344 | all three negative |
| 345 | 358 | all three negative |
| 364 | 368 | all three negative |
| 373 | 387 | all three negative |
| 393 | 396 | all three negative |
| 397 | 401 | all three negative |
| 403 | 408 | all three negative |
| 410 | 418 | all three negative |
| 420 | 423 | all three negative |
| 427 | 435 | all three negative |
| 437 | 441 | all three negative |
| 441 | 449 | all three negative |
| 449 | 453 | two negative |
| 457 | 463 | two negative |
| 465 | 468 | two negative |
| 484 | 488 | one principal value negative |
| 489 | 493 | one principal value negative |
| 507 | 511 | one principal value negative |
| 522 | 526 | one principal value negative |
| 528 | 533 | two negative |
| 546 | 552 | two negative |
| 556 | 561 | all three negative |
| 561 | 565 | two negative |
| 570 | 690 | all three negative |
| 691 | 720 | two negative |
| 720 | 724 | one principal value negative |
| 724 | 732 | two negative |
| 732 | 759 | one principal value negative |
| 761 | 770 | one principal value negative |
| 773 | 777 | one principal value negative |
| 778 | 792 | one principal value negative |
| 794 | 798 | one principal value negative |

A flat face binds a surface polariton near where ε rises through −1, and a small sphere resonates where it rises through −2. Taking each axis as if it were isotropic, and leaving out crossings that lie within 1 cm⁻¹ of a mode with strength along that axis:

| Axis | ε = −1 (cm⁻¹) | ε = −2 (cm⁻¹) |
| --- | --- | --- |
| x | 66, 74, 101, 105, 109, 117, 120, 134, 138, 171, 201, 223, 271, 435, 457, 470, 483, 517, 524, 537, 554, 563, 689, 761, 772, 823 | 66, 74, 101, 105, 108, 117, 120, 134, 138, 171, 201, 223, 270, 435, 448, 467, 517, 524, 535, 537, 554, 563, 664, 761, 771 |
| y | 141, 171, 176, 202, 215, 219, 270, 311, 336, 392, 401, 419, 461, 474, 483, 496, 531, 700, 726, 784 | 141, 171, 176, 202, 215, 219, 270, 311, 336, 392, 401, 418, 461, 466, 473, 495, 531, 674, 782 |
| z | 58, 74, 121, 145, 151, 156, 163, 194, 239, 253, 305, 368, 448, 460, 465, 480, 487, 505, 509, 530, 540, 545, 551, 562, 674, 749, 761, 795 | 74, 121, 145, 151, 156, 163, 194, 239, 253, 305, 368, 436, 445, 458, 480, 487, 505, 509, 530, 540, 545, 551, 562, 655, 741, 795 |

With a break of under 0.5 cm⁻¹ taken as none, the widest band in which ε is under −1 is 565.6–689.4 cm⁻¹ along x, 570.3–699.8 cm⁻¹ along y and 570.3–673.6 cm⁻¹ along z. Such a band can end within 1 cm⁻¹ of a mode, and so at a crossing that the table leaves out.

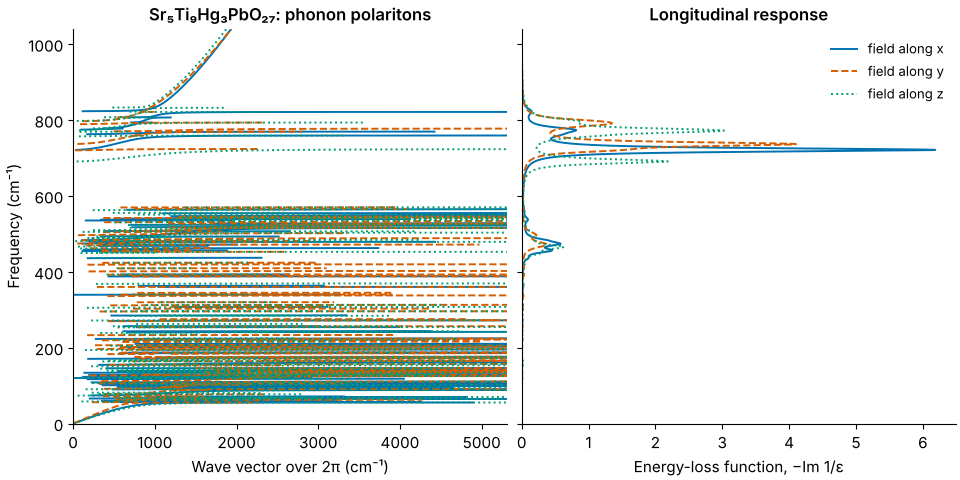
Left: the dispersion of light in ordering F3-1 (P1), without damping, for a field along each Cartesian axis. No wave travels where a curve is missing. Right: the energy-loss function with the assumed widths, which peaks at the longitudinal frequencies.

The widest ranges over which it is hyperbolic without a break, on a grid with steps of 0.17 cm⁻¹, are 691–777, 527–552 and 126–147 cm⁻¹.
